# Carrier masses and polarons: EuAs3W3O18, polymorph S1

The bands are VASP's, in r²SCAN, with a Hubbard U where the polymorph has one.

The nominal charges in EuAs3W3O18 are Eu +3, As +5, W +6 and O -2.

## Carrier masses and polarons of EuAs3W3O18 (S1)

The values are those of state S1, which stands for the polymorph.

### The bands

The cell, in Å, is the one relaxed in r²SCAN+rVV10, with 50 atoms. Tensors below are in its Cartesian frame, directions in square brackets are the nearest short multiples of its vectors, within 8°, and k-points are fractions of its reciprocal vectors.

```
    0.0000    -6.4349     0.0000
   -6.6877     3.2174    -0.0217
    0.8769     0.0000   -15.2799
```

The density was found in r²SCAN+U without spin–orbit coupling, in VASP, with plane waves to 500 eV on a 5×4×2 mesh. rVV10, which serves the forces, is left out. U − J is 7.5 eV on Eu f, as fixed by matching HSE06's gap in this compound. The moments were started opposed, as in the lowest of the calculated orders, and the cell ended with 0.0 μB. That state is kept at every temperature.

VASP printed these iterations, with the energy, its change and the residuals:

```
       N       E                     dE             d eps       ncg     rms          rms(c)
DAV:   1     0.106247473266E+05    0.10625E+05   -0.14469E+05 41335   0.533E+03
DAV:   2     0.254117521647E+04   -0.80836E+04   -0.73225E+04 24860   0.143E+03
DAV:   3    -0.523796591363E+03   -0.30650E+04   -0.27890E+04 30830   0.497E+02
DAV:   4    -0.973479146929E+03   -0.44968E+03   -0.43887E+03 30995   0.207E+02
DAV:   5    -0.998925930779E+03   -0.25447E+02   -0.25019E+02 33850   0.555E+01
DAV:   6    -0.100010826185E+04   -0.11823E+01   -0.11725E+01 37480   0.113E+01    0.140E+02
DAV:   7    -0.810319432384E+03    0.18979E+03   -0.70750E+01 40460   0.420E+01    0.125E+02
DAV:   8    -0.797485054116E+03    0.12834E+02   -0.91069E+01 40920   0.540E+01    0.106E+02
DAV:   9    -0.800236075674E+03   -0.27510E+01   -0.95552E+00 34410   0.123E+01    0.614E+01
DAV:  10    -0.801190505383E+03   -0.95443E+00   -0.54689E+00 37910   0.985E+00    0.306E+01
DAV:  11    -0.801643904780E+03   -0.45340E+00   -0.10461E+00 36010   0.439E+00    0.127E+01
DAV:  12    -0.801445290390E+03    0.19861E+00   -0.81623E-01 44250   0.436E+00    0.723E+00
DAV:  13    -0.801484462693E+03   -0.39172E-01   -0.11731E-01 38580   0.118E+00    0.451E+00
DAV:  14    -0.801470570989E+03    0.13892E-01   -0.76117E-02 44740   0.136E+00    0.270E+00
DAV:  15    -0.801477113024E+03   -0.65420E-02   -0.23583E-02 42070   0.672E-01    0.150E+00
DAV:  16    -0.801480632259E+03   -0.35192E-02   -0.10068E-02 43130   0.582E-01    0.602E-01
DAV:  17    -0.801483123582E+03   -0.24913E-02   -0.36598E-03 41320   0.295E-01    0.291E-01
DAV:  18    -0.801484454110E+03   -0.13305E-02   -0.13206E-03 37640   0.172E-01    0.316E-01
DAV:  19    -0.801485457041E+03   -0.10029E-02   -0.32738E-04 23750   0.107E-01    0.337E-01
DAV:  20    -0.801490699094E+03   -0.52421E-02   -0.12800E-03 30020   0.484E-01    0.257E-01
DAV:  21    -0.801492624264E+03   -0.19252E-02   -0.73171E-04 26820   0.223E-01    0.206E-01
DAV:  22    -0.801498238768E+03   -0.56145E-02   -0.26397E-03 33680   0.702E-01    0.187E-01
DAV:  23    -0.801502425001E+03   -0.41862E-02   -0.31571E-03 31450   0.707E-01    0.204E-01
DAV:  24    -0.801504578715E+03   -0.21537E-02   -0.24844E-03 27140   0.414E-01    0.261E-01
DAV:  25    -0.801505663808E+03   -0.10851E-02   -0.88789E-04 27770   0.223E-01    0.266E-01
DAV:  26    -0.801505581539E+03    0.82268E-04   -0.23181E-04 20260   0.835E-02    0.301E-01
DAV:  27    -0.801506642754E+03   -0.10612E-02   -0.30813E-04 20520   0.308E-01    0.183E-01
DAV:  28    -0.801507266972E+03   -0.62422E-03   -0.14538E-03 25130   0.496E-01    0.114E-01
DAV:  29    -0.801507707095E+03   -0.44012E-03   -0.49913E-04 22440   0.748E-02    0.160E-01
DAV:  30    -0.801507812633E+03   -0.10554E-03   -0.60126E-05 18200   0.107E-01    0.118E-01
DAV:  31    -0.801507870596E+03   -0.57963E-04   -0.65024E-05 16740   0.776E-02    0.860E-02
DAV:  32    -0.801507925038E+03   -0.54442E-04   -0.68805E-05 16390   0.939E-02    0.770E-02
DAV:  33    -0.801507982925E+03   -0.57887E-04   -0.11664E-04 18010   0.571E-02    0.674E-02
DAV:  34    -0.801507998764E+03   -0.15839E-04   -0.26276E-05 13740   0.467E-02    0.565E-02
DAV:  35    -0.801508024118E+03   -0.25354E-04   -0.38452E-05 14600   0.334E-02    0.489E-02
DAV:  36    -0.801508048887E+03   -0.24769E-04   -0.20568E-05 14430   0.204E-02    0.427E-02
DAV:  37    -0.801508059829E+03   -0.10942E-04   -0.10347E-05 13430   0.153E-02    0.448E-02
DAV:  38    -0.801508049986E+03    0.98437E-05   -0.76067E-06 13160   0.194E-02
   1 F= -.80150805E+03 E0= -.80150805E+03  d E =-.115889E-14  mag=     0.0000
```

Transport needs the bands' slopes within a few kT of each edge, which a uniform mesh smooths over where a valley is narrow. So the levels were found on an 8×6×4 mesh. No band bends sharply enough near an edge to need a finer spacing there. The mesh has 100 distinct k-points. 56 valence and 22 conduction levels come within 1.2 eV of the edges, and BoltzTraP2 fitted each by a Fourier series that reaches 113 Å in real space. The density, the levels and the fit took 4278 s on 60 CPUs (AMD EPYC).

These are the levels in eV that VASP returned at those k-points, beginning with the nearest to either edge. V1 is the highest valence level and C1 the lowest conduction level.

| k | V3 | V2 | V1 | C1 | C2 | C3 |
| --- | --- | --- | --- | --- | --- | --- |
| (0.5, 0, 0) | 1.7006 | 1.8074 | 1.8182 | 5.1875 | 5.2036 | 5.2724 |
| (0.5, 0.5, 0) | 1.7006 | 1.8074 | 1.8182 | 5.1875 | 5.2036 | 5.2725 |
| (0, 0, 0) | 1.7267 | 1.8532 | 1.8532 | 5.2912 | 5.2913 | 5.5145 |
| (0.5, 0.5, 0.25) | 1.7137 | 1.7969 | 1.8089 | 5.1890 | 5.2061 | 5.2752 |
| (0.5, 0, 0.25) | 1.7137 | 1.7969 | 1.8089 | 5.1891 | 5.2061 | 5.2752 |
| (0.5, 0.5, 0.5) | 1.7279 | 1.7834 | 1.7975 | 5.1906 | 5.2087 | 5.2793 |
| (0.5, 0, 0.5) | 1.7279 | 1.7834 | 1.7975 | 5.1907 | 5.2087 | 5.2792 |
| (0.125, 0, 0) | 1.7270 | 1.8469 | 1.8482 | 5.2890 | 5.2901 | 5.4555 |
| (0.25, −0.167, 0) | 1.7326 | 1.8431 | 1.8446 | 5.2827 | 5.2832 | 5.3480 |
| (0.125, −0.167, 0) | 1.7229 | 1.8403 | 1.8423 | 5.2885 | 5.2901 | 5.4562 |
| (0.125, 0, 0.25) | 1.7423 | 1.8363 | 1.8375 | 5.2892 | 5.2903 | 5.4610 |
| (0, 0, 0.25) | 1.7492 | 1.8367 | 1.8367 | 5.2914 | 5.2914 | 5.5223 |
| (0.5, 0.167, 0) | 1.7047 | 1.8139 | 1.8189 | 5.2042 | 5.2150 | 5.2648 |
| (0.5, 0.333, 0) | 1.7047 | 1.8139 | 1.8189 | 5.2042 | 5.2150 | 5.2648 |
| (0.25, 0, 0) | 1.7237 | 1.8311 | 1.8356 | 5.2799 | 5.2805 | 5.3450 |
| (0.125, −0.167, −0.25) | 1.7354 | 1.8331 | 1.8351 | 5.2888 | 5.2902 | 5.4606 |
| (0.375, −0.167, 0) | 1.7268 | 1.8331 | 1.8342 | 5.2468 | 5.2504 | 5.2812 |
| (0.5, 0.167, 0.25) | 1.7257 | 1.7973 | 1.8040 | 5.2075 | 5.2245 | 5.2599 |
| (0.5, 0.333, −0.25) | 1.7257 | 1.7973 | 1.8041 | 5.2075 | 5.2244 | 5.2599 |
| (0.25, −0.167, −0.25) | 1.7469 | 1.8307 | 1.8321 | 5.2825 | 5.2846 | 5.3516 |
| (0.5, 0.167, −0.25) | 1.7181 | 1.8013 | 1.8064 | 5.2104 | 5.2176 | 5.2691 |
| (0.5, 0.333, 0.25) | 1.7181 | 1.8013 | 1.8064 | 5.2104 | 5.2175 | 5.2691 |
| (0.25, 0, 0.25) | 1.7334 | 1.8249 | 1.8293 | 5.2801 | 5.2813 | 5.3461 |
| (0, 0.167, 0) | 1.7110 | 1.8290 | 1.8290 | 5.2907 | 5.2907 | 5.5330 |
| (0.125, 0, −0.25) | 1.7548 | 1.8262 | 1.8280 | 5.2894 | 5.2904 | 5.4610 |
| (0.375, −0.333, 0) | 1.7160 | 1.8203 | 1.8276 | 5.2264 | 5.2401 | 5.2841 |
| (0.25, −0.167, 0.25) | 1.7540 | 1.8245 | 1.8269 | 5.2833 | 5.2843 | 5.3548 |
| (0.5, 0.333, 0.5) | 1.7487 | 1.7734 | 1.7839 | 5.2142 | 5.2273 | 5.2649 |
| (0.5, 0.167, 0.5) | 1.7487 | 1.7734 | 1.7839 | 5.2143 | 5.2273 | 5.2648 |
| (0, 0.167, 0.25) | 1.7222 | 1.8256 | 1.8256 | 5.2909 | 5.2909 | 5.5386 |
| (0.375, 0, 0) | 1.7101 | 1.8143 | 1.8231 | 5.2213 | 5.2359 | 5.2847 |
| (0.375, 0.5, 0) | 1.6940 | 1.8004 | 1.8093 | 5.2185 | 5.2339 | 5.2813 |
| (0.375, 0.5, −0.25) | 1.7050 | 1.7917 | 1.8014 | 5.2190 | 5.2371 | 5.2816 |
| (0.125, −0.167, 0.25) | 1.7544 | 1.8178 | 1.8206 | 5.2889 | 5.2903 | 5.4609 |
| (0.375, −0.333, −0.25) | 1.7232 | 1.8128 | 1.8203 | 5.2288 | 5.2403 | 5.2880 |
| (0.25, −0.333, 0) | 1.7088 | 1.8135 | 1.8200 | 5.2768 | 5.2775 | 5.3432 |
| (0.375, 0.5, 0.25) | 1.7181 | 1.7876 | 1.7976 | 5.2211 | 5.2365 | 5.2859 |
| (0.375, −0.167, 0.25) | 1.7413 | 1.8190 | 1.8197 | 5.2506 | 5.2573 | 5.2788 |
| (0.375, 0.5, 0.5) | 1.7314 | 1.7745 | 1.7868 | 5.2216 | 5.2398 | 5.2872 |
| (0.375, 0.167, 0) | 1.6901 | 1.7990 | 1.8064 | 5.2219 | 5.2366 | 5.2785 |
| (0.375, 0, 0.25) | 1.7172 | 1.8079 | 1.8169 | 5.2226 | 5.2368 | 5.2870 |
| (0.375, −0.167, −0.25) | 1.7448 | 1.8161 | 1.8182 | 5.2484 | 5.2648 | 5.2727 |
| (0.375, 0.167, 0.25) | 1.7040 | 1.7879 | 1.7965 | 5.2227 | 5.2414 | 5.2781 |
| (0.375, 0, −0.25) | 1.7340 | 1.7982 | 1.8091 | 5.2231 | 5.2395 | 5.2877 |
| (0.25, 0, −0.25) | 1.7509 | 1.8106 | 1.8167 | 5.2810 | 5.2813 | 5.3491 |
| (0.25, −0.333, −0.25) | 1.7179 | 1.8101 | 1.8166 | 5.2766 | 5.2784 | 5.3437 |
| (0.375, 0, 0.5) | 1.7415 | 1.7892 | 1.8010 | 5.2245 | 5.2404 | 5.2911 |
| (0.375, 0.167, −0.25) | 1.7142 | 1.7862 | 1.7941 | 5.2252 | 5.2389 | 5.2842 |
| (0.375, 0.167, 0.5) | 1.7325 | 1.7682 | 1.7796 | 5.2261 | 5.2436 | 5.2852 |
| (0.125, 0.167, 0) | 1.7009 | 1.8113 | 1.8147 | 5.2875 | 5.2897 | 5.4598 |
| (0.375, −0.333, 0.25) | 1.7395 | 1.8026 | 1.8122 | 5.2284 | 5.2447 | 5.2866 |
| (0.125, 0.167, 0.25) | 1.7120 | 1.8087 | 1.8122 | 5.2880 | 5.2898 | 5.4625 |
| (0.375, −0.333, 0.5) | 1.7491 | 1.7909 | 1.8018 | 5.2309 | 5.2448 | 5.2925 |
| (0.125, −0.333, 0) | 1.6914 | 1.8028 | 1.8061 | 5.2878 | 5.2897 | 5.4602 |
| (0.25, 0, 0.5) | 1.7646 | 1.7986 | 1.8060 | 5.2815 | 5.2818 | 5.3507 |
| (0, 0.167, −0.25) | 1.7492 | 1.8051 | 1.8051 | 5.2908 | 5.2908 | 5.5381 |
| (0.125, −0.167, 0.5) | 1.7741 | 1.8011 | 1.8051 | 5.2891 | 5.2905 | 5.4670 |
| (0.25, 0.167, 0) | 1.6927 | 1.7983 | 1.8048 | 5.2756 | 5.2778 | 5.3390 |
| (0.125, 0, 0.5) | 1.7827 | 1.8013 | 1.8046 | 5.2896 | 5.2906 | 5.4696 |
| (0.25, −0.333, 0.25) | 1.7405 | 1.7953 | 1.8034 | 5.2772 | 5.2790 | 5.3464 |
| (0.375, 0.333, 0) | 1.6817 | 1.8018 | 1.8029 | 5.2379 | 5.2417 | 5.2742 |
| (0.125, −0.333, −0.25) | 1.7038 | 1.7989 | 1.8024 | 5.2883 | 5.2898 | 5.4628 |
| (0.25, −0.167, 0.5) | 1.7830 | 1.7969 | 1.8019 | 5.2840 | 5.2847 | 5.3614 |
| (0, 0, 0.5) | 1.7894 | 1.8012 | 1.8012 | 5.2915 | 5.2916 | 5.5382 |
| (0.375, 0.333, −0.25) | 1.7048 | 1.7861 | 1.7882 | 5.2401 | 5.2543 | 5.2668 |
| (0.25, 0.167, 0.25) | 1.7030 | 1.7928 | 1.7997 | 5.2748 | 5.2790 | 5.3398 |
| (0.25, −0.333, 0.5) | 1.7487 | 1.7897 | 1.7983 | 5.2771 | 5.2799 | 5.3471 |
| (0.375, 0.333, 0.25) | 1.7058 | 1.7871 | 1.7875 | 5.2438 | 5.2469 | 5.2744 |
| (0, 0.333, 0) | 1.6708 | 1.7969 | 1.7969 | 5.2912 | 5.2913 | 5.5468 |
| (0, 0.167, 0.5) | 1.7630 | 1.7966 | 1.7966 | 5.2910 | 5.2910 | 5.5490 |
| (0.25, 0.5, 0) | 1.6772 | 1.7922 | 1.7966 | 5.2777 | 5.2807 | 5.3353 |
| (0.125, 0.167, −0.25) | 1.7404 | 1.7913 | 1.7952 | 5.2880 | 5.2898 | 5.4626 |
| (0.25, 0.333, 0) | 1.6650 | 1.7930 | 1.7945 | 5.2814 | 5.2828 | 5.3337 |
| (0, 0.5, 0) | 1.6418 | 1.7940 | 1.7940 | 5.2925 | 5.2925 | 5.5386 |
| (0.125, 0.333, 0) | 1.6614 | 1.7921 | 1.7938 | 5.2896 | 5.2905 | 5.4574 |
| (0.125, 0.5, 0) | 1.6541 | 1.7922 | 1.7932 | 5.2903 | 5.2907 | 5.4560 |
| (0.375, 0.333, 0.5) | 1.7469 | 1.7499 | 1.7561 | 5.2487 | 5.2544 | 5.2773 |
| (0.25, 0.167, −0.25) | 1.7278 | 1.7832 | 1.7904 | 5.2758 | 5.2790 | 5.3430 |
| (0.125, 0.167, 0.5) | 1.7509 | 1.7848 | 1.7894 | 5.2884 | 5.2898 | 5.4656 |
| (0.375, −0.167, 0.5) | 1.7757 | 1.7844 | 1.7893 | 5.2581 | 5.2610 | 5.2882 |
| (0, 0.333, 0.25) | 1.6888 | 1.7892 | 1.7892 | 5.2916 | 5.2916 | 5.5519 |
| (0.125, −0.333, 0.25) | 1.7324 | 1.7850 | 1.7884 | 5.2882 | 5.2896 | 5.4629 |
| (0.25, 0.5, −0.25) | 1.6924 | 1.7814 | 1.7866 | 5.2766 | 5.2816 | 5.3383 |
| (0.25, 0.5, 0.25) | 1.7122 | 1.7786 | 1.7826 | 5.2778 | 5.2810 | 5.3421 |
| (0.125, 0.333, 0.25) | 1.6833 | 1.7800 | 1.7823 | 5.2899 | 5.2906 | 5.4615 |
| (0.25, 0.167, 0.5) | 1.7391 | 1.7731 | 1.7820 | 5.2750 | 5.2802 | 5.3441 |
| (0, 0.333, −0.25) | 1.7151 | 1.7811 | 1.7811 | 5.2913 | 5.2913 | 5.5467 |
| (0.25, 0.333, 0.25) | 1.6897 | 1.7785 | 1.7810 | 5.2802 | 5.2833 | 5.3394 |
| (0.125, 0.5, −0.25) | 1.6808 | 1.7783 | 1.7799 | 5.2905 | 5.2909 | 5.4604 |
| (0.125, −0.333, 0.5) | 1.7456 | 1.7754 | 1.7799 | 5.2887 | 5.2897 | 5.4659 |
| (0.25, 0.333, −0.25) | 1.6971 | 1.7791 | 1.7796 | 5.2816 | 5.2820 | 5.3425 |
| (0.125, 0.333, −0.25) | 1.7026 | 1.7782 | 1.7792 | 5.2899 | 5.2903 | 5.4611 |
| (0, 0.5, 0.25) | 1.6793 | 1.7789 | 1.7789 | 5.2926 | 5.2927 | 5.5414 |
| (0.125, 0.5, 0.25) | 1.6933 | 1.7781 | 1.7784 | 5.2905 | 5.2906 | 5.4602 |
| (0.25, 0.5, 0.5) | 1.7353 | 1.7560 | 1.7636 | 5.2767 | 5.2819 | 5.3463 |
| (0, 0.333, 0.5) | 1.7407 | 1.7612 | 1.7612 | 5.2916 | 5.2917 | 5.5514 |
| (0.25, 0.333, 0.5) | 1.7379 | 1.7435 | 1.7485 | 5.2804 | 5.2825 | 5.3538 |
| (0.125, 0.333, 0.5) | 1.7361 | 1.7487 | 1.7516 | 5.2902 | 5.2905 | 5.4672 |
| (0.125, 0.5, 0.5) | 1.7351 | 1.7431 | 1.7450 | 5.2907 | 5.2907 | 5.4684 |
| (0, 0.5, 0.5) | 1.7343 | 1.7394 | 1.7394 | 5.2928 | 5.2929 | 5.5479 |

BoltzTraP2 returned 1.8533 eV for the valence band's top and 5.1876 eV for the conduction band's bottom. Their difference is a gap of 3.334 eV, against 0.621 eV in the run that relaxed the cell, which had rVV10 and other settings, and no Hubbard term. The gap is left as it is, with no hybrid's correction.

A series can swing between its points, so 40 further k-points beside the edges were calculated and kept out of the fit:

| k | V1 calculated | V1 fitted | C1 calculated | C1 fitted |
| --- | --- | --- | --- | --- |
| (0.012, −0.005, 0.011) | 1.8532 | 1.8532 | 5.2912 | 5.2912 |
| (−0.013, 0.026, −0.028) | 1.8525 | 1.8525 | 5.2912 | 5.2911 |
| (−0.036, 0.016, 0.071) | 1.8516 | 1.8522 | 5.2911 | 5.2910 |
| (−0.095, 0.068, −0.057) | 1.8506 | 1.8510 | 5.2903 | 5.2899 |
| (0.012, −0.005, 0.261) | 1.8355 | 1.8350 | 5.2914 | 5.2914 |
| (−0.013, 0.026, 0.222) | 1.8413 | 1.8418 | 5.2913 | 5.2913 |
| (−0.036, 0.016, 0.321) | 1.8268 | 1.8236 | 5.2913 | 5.2912 |
| (−0.095, 0.068, 0.193) | 1.8433 | 1.8434 | 5.2904 | 5.2900 |
| (0.137, −0.005, 0.011) | 1.8479 | 1.8481 | 5.2886 | 5.2888 |
| (0.112, 0.026, −0.028) | 1.8450 | 1.8447 | 5.2892 | 5.2889 |
| (0.089, 0.016, 0.071) | 1.8492 | 1.8503 | 5.2900 | 5.2896 |
| (0.03, 0.068, −0.057) | 1.8442 | 1.8437 | 5.2908 | 5.2906 |
| (0.137, −0.171, 0.011) | 1.8420 | 1.8418 | 5.2881 | 5.2883 |
| (0.112, −0.141, −0.028) | 1.8462 | 1.8468 | 5.2892 | 5.2889 |
| (0.089, −0.15, 0.071) | 1.8389 | 1.8381 | 5.2896 | 5.2893 |
| (0.03, −0.099, −0.057) | 1.8472 | 1.8483 | 5.2909 | 5.2907 |
| (0.262, −0.171, 0.011) | 1.8437 | 1.8437 | 5.2816 | 5.2808 |
| (0.237, −0.141, −0.028) | 1.8461 | 1.8463 | 5.2841 | 5.2848 |
| (0.214, −0.15, 0.071) | 1.8444 | 1.8443 | 5.2856 | 5.2867 |
| (0.155, −0.099, −0.057) | 1.8496 | 1.8503 | 5.2886 | 5.2892 |
| (−0.488, −0.005, 0.011) | 1.8182 | 1.8181 | 5.1878 | 5.1878 |
| (0.487, 0.026, −0.028) | 1.8178 | 1.8178 | 5.1881 | 5.1880 |
| (0.464, 0.016, 0.071) | 1.8176 | 1.8176 | 5.1901 | 5.1899 |
| (0.405, 0.068, −0.057) | 1.8138 | 1.8136 | 5.2055 | 5.2050 |
| (−0.488, −0.005, 0.261) | 1.8078 | 1.8079 | 5.1896 | 5.1896 |
| (0.487, 0.026, 0.222) | 1.8104 | 1.8104 | 5.1892 | 5.1892 |
| (0.464, 0.016, 0.321) | 1.8052 | 1.8050 | 5.1921 | 5.1919 |
| (0.405, 0.068, 0.193) | 1.8107 | 1.8109 | 5.2054 | 5.2050 |
| (−0.488, −0.005, −0.489) | 1.7976 | 1.7976 | 5.1910 | 5.1910 |
| (0.487, 0.026, 0.472) | 1.7973 | 1.7973 | 5.1913 | 5.1912 |
| (0.464, 0.016, −0.429) | 1.7981 | 1.7983 | 5.1932 | 5.1930 |
| (0.405, 0.068, 0.443) | 1.7961 | 1.7963 | 5.2077 | 5.2072 |
| (−0.488, 0.495, 0.011) | 1.8182 | 1.8181 | 5.1878 | 5.1878 |
| (0.487, −0.474, −0.028) | 1.8185 | 1.8184 | 5.1882 | 5.1881 |
| (0.464, −0.484, 0.071) | 1.8168 | 1.8167 | 5.1903 | 5.1902 |
| (0.405, −0.432, −0.057) | 1.8188 | 1.8189 | 5.2057 | 5.2055 |
| (−0.488, 0.495, 0.261) | 1.8085 | 1.8085 | 5.1894 | 5.1893 |
| (0.487, −0.474, 0.222) | 1.8103 | 1.8102 | 5.1894 | 5.1895 |
| (0.464, −0.484, 0.321) | 1.8032 | 1.8032 | 5.1925 | 5.1924 |
| (0.405, −0.432, 0.193) | 1.8103 | 1.8101 | 5.2072 | 5.2072 |

Over all the bands, weighted by how near each level is to its edge, the root mean square miss is 0.9 meV. The series doesn't overshoot the calculated edges.

### Valleys and band edges

A valley is a minimum of a band's distance from the gap. Minima with a barrier of under 15 meV between them count as one valley, which is placed at a point of symmetry if it holds one, and its depth is that of its lowest point. These lie within 0.3 eV of their edge. Copies are those that symmetry makes, less any that are joined in that way, and more copies or bands hold more carriers at the same energy. Each band here holds one electron to a cell, since the two spins are counted apart.

| Carriers | k | Depth (eV) | Copies | Bands |
| --- | --- | --- | --- | --- |
| holes | (0, 0, 0) | 0.000 | 1 | 2 |
| holes | (0, 0, 0.5) | 0.064 | 1 | 2 |
| holes | (0.361, −0.083, 0) | 0.201 | 2 | 1 |
| holes | (−0.375, 0.267, 0) | 0.201 | 2 | 1 |
| holes | (0, 0, 0.5) | 0.239 | 1 | 2 |
| holes | (0, 0, 0) | 0.282 | 1 | 2 |
| electrons | (0.5, 0.5, 0) | 0.000 | 1 | 1 |
| electrons | (0.5, 0, 0) | 0.000 | 1 | 1 |
| electrons | (0.458, 0.3, −0.292) | 0.068 | 2 | 1 |
| electrons | (0.5, 0.217, 0.25) | 0.069 | 2 | 1 |
| electrons | (0.5, 0, 0.5) | 0.115 | 1 | 1 |
| electrons | (0.5, 0.5, 0.5) | 0.116 | 1 | 1 |

The highest valence band is 0.11 eV wide among the calculated points, and the lowest conduction band 0.11 eV.

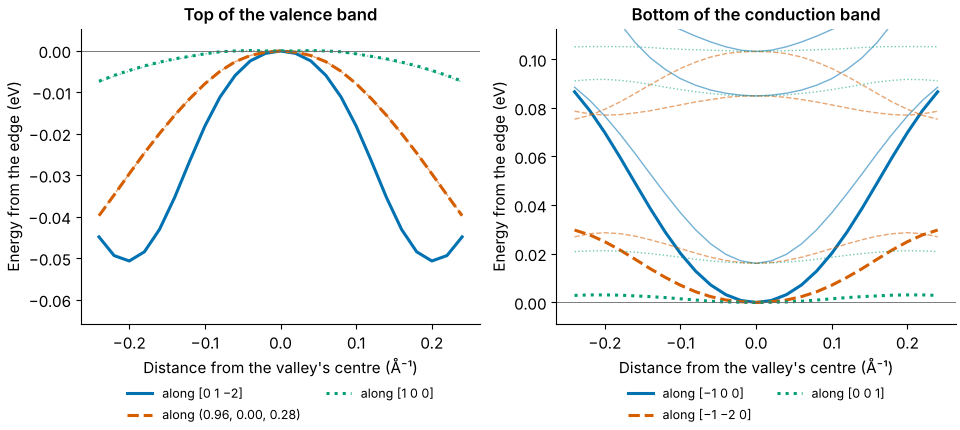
The interpolated bands of EuAs3W3O18 (S1) near each edge, in r²SCAN+U, along the three principal axes of that side's conductivity. Thick lines are the band at the edge, and thin ones any of the next three that come into view. The two panels have their own scales.

The band at the holes' edge, in eV from that edge, through k = (0, 0, 0):

| Distance (Å⁻¹) | Along [0 1 −2] | Along (0.96, 0.00, 0.28) | Along [1 0 0] |
| --- | --- | --- | --- |
| −0.24 | −0.0449 | −0.0398 | −0.0074 |
| −0.22 | −0.0494 | −0.0348 | −0.0060 |
| −0.20 | −0.0507 | −0.0297 | −0.0048 |
| −0.18 | −0.0485 | −0.0247 | −0.0037 |
| −0.16 | −0.0431 | −0.0200 | −0.0028 |
| −0.14 | −0.0354 | −0.0156 | −0.0020 |
| −0.12 | −0.0266 | −0.0116 | −0.0014 |
| −0.10 | −0.0182 | −0.0080 | −0.0008 |
| −0.08 | −0.0112 | −0.0050 | −0.0003 |
| −0.06 | −0.0060 | −0.0027 | −0.0001 |
| −0.04 | −0.0025 | −0.0012 | 0.0000 |
| −0.02 | −0.0007 | −0.0004 | −0.0001 |
| 0.00 | −0.0001 | −0.0001 | −0.0001 |
| 0.02 | −0.0007 | −0.0004 | −0.0001 |
| 0.04 | −0.0025 | −0.0012 | 0.0000 |
| 0.06 | −0.0060 | −0.0027 | −0.0001 |
| 0.08 | −0.0112 | −0.0050 | −0.0003 |
| 0.10 | −0.0182 | −0.0080 | −0.0008 |
| 0.12 | −0.0266 | −0.0116 | −0.0014 |
| 0.14 | −0.0354 | −0.0156 | −0.0020 |
| 0.16 | −0.0431 | −0.0200 | −0.0028 |
| 0.18 | −0.0485 | −0.0247 | −0.0037 |
| 0.20 | −0.0507 | −0.0297 | −0.0048 |
| 0.22 | −0.0494 | −0.0348 | −0.0060 |
| 0.24 | −0.0449 | −0.0398 | −0.0074 |

Its rise is its mean move away from the gap at ±0.04 Å⁻¹, and a parabola has m/mₑ = 3.81 eV Å² × k² over that rise. These masses are the fitted series' at this one point, and the next section's average over all the warm carriers.

| Along | Rise (meV) | Mass (mₑ) |
| --- | --- | --- |
| [0 1 −2] | 2.40 | 2.5 |
| (0.96, 0.00, 0.28) | 1.10 | 5.5 |
| [1 0 0] | −0.10 | flat |

The band at the electrons' edge, in eV from that edge, through k = (0.5, 0.5, 0):

| Distance (Å⁻¹) | Along [−1 0 0] | Along [−1 −2 0] | Along [0 0 1] |
| --- | --- | --- | --- |
| −0.24 | 0.0866 | 0.0297 | 0.0028 |
| −0.22 | 0.0789 | 0.0277 | 0.0030 |
| −0.20 | 0.0698 | 0.0249 | 0.0030 |
| −0.18 | 0.0597 | 0.0215 | 0.0029 |
| −0.16 | 0.0491 | 0.0177 | 0.0026 |
| −0.14 | 0.0386 | 0.0138 | 0.0023 |
| −0.12 | 0.0288 | 0.0102 | 0.0019 |
| −0.10 | 0.0201 | 0.0070 | 0.0014 |
| −0.08 | 0.0128 | 0.0043 | 0.0009 |
| −0.06 | 0.0071 | 0.0023 | 0.0004 |
| −0.04 | 0.0031 | 0.0009 | 0.0001 |
| −0.02 | 0.0007 | 0.0002 | 0.0000 |
| 0.00 | −0.0001 | −0.0001 | −0.0001 |
| 0.02 | 0.0007 | 0.0002 | 0.0000 |
| 0.04 | 0.0031 | 0.0009 | 0.0001 |
| 0.06 | 0.0071 | 0.0023 | 0.0004 |
| 0.08 | 0.0128 | 0.0043 | 0.0009 |
| 0.10 | 0.0201 | 0.0070 | 0.0014 |
| 0.12 | 0.0288 | 0.0102 | 0.0019 |
| 0.14 | 0.0386 | 0.0138 | 0.0023 |
| 0.16 | 0.0491 | 0.0177 | 0.0026 |
| 0.18 | 0.0597 | 0.0215 | 0.0029 |
| 0.20 | 0.0698 | 0.0249 | 0.0030 |
| 0.22 | 0.0789 | 0.0277 | 0.0030 |
| 0.24 | 0.0866 | 0.0297 | 0.0028 |

Its rises and masses are found in the same way.

| Along | Rise (meV) | Mass (mₑ) |
| --- | --- | --- |
| [−1 0 0] | 3.20 | 1.9 |
| [−1 −2 0] | 1.00 | 6.1 |
| [0 0 1] | 0.20 | flat |

### Effective masses

The mass that counts for conduction averages over every valley and band that the carriers occupy. With one time τ between collisions, σ = ne²τ/m, so the calculated σ/τ and n give the tensor 1/m without any knowledge of τ.

For holes at 300 K, BoltzTraP2 returned these densities and conductivities, with σ/τ in 10¹⁶ S/(m s):

| Fermi level into the band (eV) | Holes per cm³ | xx | xy | xz | yy | yz | zz |
| --- | --- | --- | --- | --- | --- | --- | --- |
| −0.280 | 1.13×10¹⁶ | 0.0029 | 0.0000 | −0.0011 | 0.0006 | 0.0000 | 0.0065 |
| −0.260 | 2.46×10¹⁶ | 0.0064 | 0.0000 | −0.0025 | 0.0012 | 0.0000 | 0.0141 |
| −0.240 | 5.33×10¹⁶ | 0.0138 | 0.0000 | −0.0053 | 0.0027 | 0.0000 | 0.0305 |
| −0.220 | 1.16×10¹⁷ | 0.0299 | 0.0000 | −0.0116 | 0.0058 | 0.0000 | 0.0661 |
| −0.200 | 2.50×10¹⁷ | 0.0649 | −0.0001 | −0.0250 | 0.0127 | 0.0000 | 0.1432 |
| −0.180 | 5.43×10¹⁷ | 0.1406 | −0.0002 | −0.0542 | 0.0275 | −0.0001 | 0.3103 |
| −0.160 | 1.18×10¹⁸ | 0.3046 | −0.0004 | −0.1175 | 0.0595 | −0.0002 | 0.6722 |
| −0.140 | 2.55×10¹⁸ | 0.6593 | −0.0008 | −0.2542 | 0.1288 | −0.0005 | 1.4552 |
| −0.120 | 5.51×10¹⁸ | 1.4246 | −0.0018 | −0.5489 | 0.2785 | −0.0010 | 3.1459 |
| −0.100 | 1.19×10¹⁹ | 3.0670 | −0.0039 | −1.1800 | 0.6003 | −0.0022 | 6.7802 |
| −0.080 | 2.56×10¹⁹ | 6.5516 | −0.0084 | −2.5124 | 1.2855 | −0.0046 | 14.5174 |
| −0.060 | 5.46×10¹⁹ | 13.7696 | −0.0177 | −5.2438 | 2.7160 | −0.0099 | 30.6623 |

Between those rows, the 1.0×10¹⁷ holes per cm³ of a net doping of 10¹⁷ have this σ/τ, in the same unit:

```
    0.025914    -0.000033    -0.009998
   -0.000033     0.005061    -0.000018
   -0.009998    -0.000018     0.057172
```

Dividing by ne²/mₑ = 0.2818, also in that unit, gives 1/m in 1/mₑ:

```
    0.09196    -0.00012    -0.03548
   -0.00012     0.01796    -0.00006
   -0.03548    -0.00006     0.20288
```

Its principal masses are 4.7 along [0 1 −2], 12 along (0.96, 0.00, 0.28) and over 30 along [−1 0 0]. The conductivity mass of grains side by side is their harmonic mean, 9.59 mₑ. The Fermi level lies 0.224 eV from the edge, inside the gap, where one parabolic band of free electrons would hold 4.37×10¹⁵ per cm³. The density-of-states mass is therefore (1.00×10¹⁷/4.37×10¹⁵)^(2/3) = 8.05 mₑ.

With four different tenths of the k-points left out of the fit, though never the two at the edges, the conductivity mass is 9.798, 9.951, 9.582 and 9.827. Its largest change, 0.36 mₑ, is taken as the error from the sampling.

For electrons at 300 K, BoltzTraP2 returned these densities and conductivities, with σ/τ in 10¹⁶ S/(m s):

| Fermi level into the band (eV) | Electrons per cm³ | xx | xy | xz | yy | yz | zz |
| --- | --- | --- | --- | --- | --- | --- | --- |
| −0.270 | 1.11×10¹⁶ | 0.0021 | 0.0000 | 0.0000 | 0.0106 | 0.0000 | 0.0003 |
| −0.250 | 2.41×10¹⁶ | 0.0045 | 0.0001 | 0.0000 | 0.0230 | 0.0000 | 0.0007 |
| −0.230 | 5.22×10¹⁶ | 0.0098 | 0.0002 | −0.0001 | 0.0499 | 0.0000 | 0.0015 |
| −0.210 | 1.13×10¹⁷ | 0.0212 | 0.0005 | −0.0002 | 0.1081 | 0.0001 | 0.0032 |
| −0.190 | 2.45×10¹⁷ | 0.0459 | 0.0011 | −0.0005 | 0.2344 | 0.0002 | 0.0069 |
| −0.170 | 5.32×10¹⁷ | 0.0995 | 0.0023 | −0.0010 | 0.5079 | 0.0004 | 0.0150 |
| −0.150 | 1.15×10¹⁸ | 0.2154 | 0.0050 | −0.0023 | 1.1000 | 0.0008 | 0.0325 |
| −0.130 | 2.49×10¹⁸ | 0.4657 | 0.0108 | −0.0049 | 2.3805 | 0.0018 | 0.0704 |
| −0.110 | 5.39×10¹⁸ | 1.0042 | 0.0232 | −0.0106 | 5.1415 | 0.0038 | 0.1520 |
| −0.090 | 1.16×10¹⁹ | 2.1520 | 0.0498 | −0.0228 | 11.0588 | 0.0082 | 0.3269 |
| −0.070 | 2.49×10¹⁹ | 4.5526 | 0.1055 | −0.0485 | 23.5792 | 0.0176 | 0.6966 |
| −0.050 | 5.27×10¹⁹ | 9.3798 | 0.2178 | −0.1014 | 49.3800 | 0.0373 | 1.4565 |

Between those rows, the 1.0×10¹⁷ electrons per cm³ of a net doping of 10¹⁷ have this σ/τ, in the same unit:

```
    0.018723     0.000433    -0.000197
    0.000433     0.095563     0.000070
   -0.000197     0.000070     0.002827
```

Dividing by ne²/mₑ = 0.2818, also in that unit, gives 1/m in 1/mₑ:

```
    0.06644     0.00154    -0.00070
    0.00154     0.33912     0.00025
   -0.00070     0.00025     0.01003
```

Its principal masses are 2.9 along [−1 0 0], 15 along [−1 −2 0] and over 30 along [0 0 −1]. The conductivity mass of grains side by side is their harmonic mean, 7.22 mₑ. The Fermi level lies 0.213 eV from the edge, inside the gap, where one parabolic band of free electrons would hold 6.58×10¹⁵ per cm³. The density-of-states mass is therefore (1.00×10¹⁷/6.58×10¹⁵)^(2/3) = 6.14 mₑ.

With four different tenths of the k-points left out of the fit, though never the two at the edges, the conductivity mass is 7.256, 7.211, 7.210 and 7.251. Its largest change, 0.038 mₑ, is taken as the error from the sampling. BoltzTraP2's four fits and sums, for both carriers, took 45 s on 4 CPUs (AMD EPYC).

Hotter carriers reach further from the edge, where a band is no longer a parabola and other valleys begin:

| Carriers | T (K) | Lightest | Middle | Heaviest | Conductivity mass | Density-of-states mass |
| --- | --- | --- | --- | --- | --- | --- |
| holes | 300 | 4.69 | 12.3 | over 30 | 9.59 | 8.05 |
| holes | 600 | 8.13 | 23.5 | over 30 | 17.0 | 7.68 |
| holes | 900 | 12.0 | over 30 | over 30 | 25.0 | 7.26 |
| electrons | 300 | 2.95 | 15.1 | over 30 | 7.22 | 6.14 |
| electrons | 600 | 4.53 | over 30 | over 30 | 12.0 | 6.41 |
| electrons | 900 | 5.24 | over 30 | over 30 | 14.4 | 6.06 |

### Polarons

A carrier in a polar crystal polarises the ions round it, and drags that cloud along. The coupling comes from the gap between the electronic permittivity ε∞ and the static one ε₀, which were calculated with the infrared response:

```
    3.584     0.000     0.095
    0.000     3.747     0.000
    0.095     0.000     3.426
```

```
   11.786     0.000     0.240
    0.000    15.883     0.000
    0.240     0.000     8.842
```

For long waves along x, y and z the longitudinal modes are the zeros of ε(ω), and each contributes a part of 1/ε∞ − 1/ε₀, here divided by three for the mean over the directions. The strongest are:

| Wave along | Energy (meV) | Frequency (THz) | Part of 1/ε∞ − 1/ε₀ |
| --- | --- | --- | --- |
| z | 123.8 | 29.93 | 0.0141 |
| x | 124.1 | 30.01 | 0.0126 |
| x | 71.3 | 17.25 | 0.0082 |
| y | 122.9 | 29.71 | 0.0071 |
| y | 129.6 | 31.34 | 0.0068 |
| y | 46.3 | 11.21 | 0.0055 |
| y | 119.8 | 28.97 | 0.0054 |
| y | 54.2 | 13.11 | 0.0044 |
| y | 45.2 | 10.92 | 0.0043 |
| x | 120.7 | 29.19 | 0.0038 |
| x | 118.5 | 28.65 | 0.0037 |
| y | 117.3 | 28.36 | 0.0033 |
| y | 125.7 | 30.40 | 0.0032 |
| z | 51.4 | 12.44 | 0.0031 |
| y | 44.1 | 10.66 | 0.0030 |
| y | 110.6 | 26.74 | 0.0030 |
| z | 20.8 | 5.03 | 0.0029 |
| z | 55.3 | 13.38 | 0.0029 |
| x | 16.6 | 4.01 | 0.0028 |
| x | 20.4 | 4.92 | 0.0025 |
| z | 128.4 | 31.05 | 0.0025 |
| x | 51.4 | 12.43 | 0.0024 |
| z | 45.4 | 10.97 | 0.0023 |
| z | 104.0 | 25.15 | 0.0022 |
| y | 48.1 | 11.63 | 0.0021 |
| z | 41.0 | 9.91 | 0.0020 |
| z | 118.4 | 28.62 | 0.0020 |
| x | 19.9 | 4.81 | 0.0020 |
| x | 23.8 | 5.75 | 0.0020 |
| y | 48.9 | 11.81 | 0.0019 |

All of them add up to 0.1923. They are replaced by the one phonon that a slow carrier would absorb as often, which is 47.5 meV at 300 K.

For holes, with their conductivity mass at 300 K, Fröhlich's coupling is α = (1/ε∞ − 1/ε₀) √(m Ry/ħω) = 0.1923 × √(9.59 × 13.606/0.0475) = 10.08. Feynman's model ties the carrier by a spring to a second particle that stands for the cloud, and chooses its two frequencies v and w, in units of ω, to make the energy least. At 0 K they are 12.69 and 1.20, which binds the polaron by 649 meV. At 300 K the free energy is least for 15.90 and 1.65. The length √(ħ/mω) is 4.1 Å, so the radius is 4.1 × √(3v/(2(v² − w²))) = 1.3 Å. That is under 5 Å, no more than a few bonds, so the continuum fails: its binding isn't to be believed, and its mass and mobility aren't given. Such a carrier is likely to trap itself on one site and move by hopping.

For electrons, with their conductivity mass at 300 K, Fröhlich's coupling is α = (1/ε∞ − 1/ε₀) √(m Ry/ħω) = 0.1923 × √(7.22 × 13.606/0.0475) = 8.74. Feynman's model ties the carrier by a spring to a second particle that stands for the cloud, and chooses its two frequencies v and w, in units of ω, to make the energy least. At 0 K they are 9.23 and 1.31, which binds the polaron by 523 meV. At 300 K the free energy is least for 12.58 and 1.84. The length √(ħ/mω) is 4.7 Å, so the radius is 4.7 × √(3v/(2(v² − w²))) = 1.6 Å. That is under 5 Å, no more than a few bonds, so the continuum fails: its binding isn't to be believed, and its mass and mobility aren't given. Such a carrier is likely to trap itself on one site and move by hopping.

| Carriers | T (K) | Phonon (meV) | α | v | w | Radius (Å) |
| --- | --- | --- | --- | --- | --- | --- |
| holes | 300 | 47.5 | 10.08 | 15.90 | 1.65 | 1.3 |
| holes | 600 | 52.7 | 9.57 | 16.85 | 3.22 | 1.2 |
| holes | 900 | 53.8 | 9.47 | 19.43 | 5.42 | 1.1 |
| electrons | 300 | 47.5 | 8.74 | 12.58 | 1.84 | 1.6 |
| electrons | 600 | 52.7 | 8.30 | 14.16 | 3.68 | 1.5 |
| electrons | 900 | 53.8 | 8.22 | 17.04 | 6.05 | 1.4 |

The model takes one round, parabolic band, with its mass at 300 K in every row, and one phonon, and leaves out the short-range pull of the lattice, which can trap a carrier even where the radius is large.

### The undoped crystal, and its dopants

A band holds carriers as N = 2(m kT/2πħ²)^(3/2) levels at its edge would, with m the density-of-states mass above. Heat then excites nᵢ = √(N_c N_v) exp(−E_g/2kT) of each kind. The gap is 3.334 eV, as these bands have it, and is kept at its value for atoms at rest.

| T (K) | N_c (per cm³) | N_v (per cm³) | E_g/2kT | nᵢ (per cm³) | Fermi level above the valence top (eV) |
| --- | --- | --- | --- | --- | --- |
| 300 | 3.82×10²⁰ | 5.74×10²⁰ | 64.49 | 4.61×10⁻⁸ | 1.672 |
| 600 | 1.15×10²¹ | 1.51×10²¹ | 32.24 | 1.31×10⁷ | 1.674 |
| 900 | 1.95×10²¹ | 2.55×10²¹ | 21.50 | 1.03×10¹² | 1.678 |

A singly charged acceptor that kept the band's shape would hold one of its holes as a hydrogen atom does. With the mean static permittivity of 12.17, it is bound by 13.606 eV × 9.59/12.17² = 881 meV, at a radius of 0.529 Å × 12.17/9.59 = 0.67 Å. That is under 5 Å, too small for this picture, so the real level depends on the dopant and is likely to be deep.

A singly charged donor that kept the band's shape would hold one of its electrons as a hydrogen atom does. With the mean static permittivity of 12.17, it is bound by 13.606 eV × 7.22/12.17² = 663 meV, at a radius of 0.529 Å × 12.17/7.22 = 0.89 Å. That is under 5 Å, too small for this picture, so the real level depends on the dopant and is likely to be deep.

### Limits

A mass's error bar is its largest change when a tenth of the k-points is left out of the fit. That covers the sampling alone, and not the functional or the model. Spin–orbit coupling is left out of S1, though heavy elements make up much of a band edge in the run that relaxed the cell, so that side's mass is uncertain. Spin–orbit coupling is left out, though it's strong in the open f shell of Eu. So the moments are of spin alone, and wherever f states carry the current these values may be off by far more than their error bars. Any open shell's filling is the one in which the run settled, and wasn't compared with others. No Boltzmann mobility is given. Moments that heat has disordered would scatter the carriers and change their bands, which this calculation leaves out. Whether the crystal can be doped is a question for its defects.
